# Carrier masses and polarons: Eu3Nb4CrO16, polymorph S1

The nominal charges in Eu3Nb4CrO16 are Eu +3, Nb +5, Cr +3 and O -2.

## Carrier masses and polarons of Eu3Nb4CrO16 (S1)

The values are those of state S1, which stands for the polymorph.

### The bands

The cell, in Å, is the learned potential's, which the run in r²SCAN+rVV10 left unrelaxed, with 48 atoms. Tensors below are in its Cartesian frame, directions in square brackets are the nearest short multiples of its vectors, within 8°, and k-points are fractions of its reciprocal vectors.

```
    0.4287     0.0000    -5.2283
    0.0000    -5.5386     0.0000
  -19.9329     0.0000     0.0000
```

The density was found in r²SCAN+U without spin–orbit coupling, in VASP, with plane waves to 500 eV on a 5×5×2 mesh. rVV10, which serves the forces, is left out. The density didn't settle in the first tries, of 100 and 200 steps, which the time below includes. The energy was then minimised directly in 87 steps, and the iterations shown are a restart from those orbitals. U − J is 2.9 eV on Cr d, as fixed by matching half of HSE06's gap in this compound; 5.6 eV on Eu f, as fixed by matching HSE06's gap in this compound. The moments were started opposed, as in the lowest of the calculated orders that fit this cell, and the cell ended with 6.0 μB. That state is kept at every temperature. That parts the two spins' edges by 387 meV for holes and 0 meV for electrons. Once heat disorders the moments both spins would count alike, which can double a band's effective density of states and add up to (k/e) ln 2 to the size of its Seebeck coefficient.

VASP printed these iterations, with the energy, its change and the residuals:

```
       N       E                     dE             d eps       ncg     rms          rms(c)
DAV:   1    -0.813050994949E+03   -0.81305E+03   -0.67962E-04 19610   0.741E-02    0.359E-02
DAV:   2    -0.813051007028E+03   -0.12080E-04   -0.12724E-04 17090   0.548E-02    0.270E-02
DAV:   3    -0.813051010645E+03   -0.36167E-05   -0.23500E-05 17290   0.412E-02    0.215E-02
DAV:   4    -0.813051014940E+03   -0.42945E-05   -0.13281E-05 15930   0.377E-02    0.108E-02
DAV:   5    -0.813051014868E+03    0.71057E-07   -0.97183E-06 14710   0.316E-02
   1 F= -.81305101E+03 E0= -.81305101E+03  d E =-.816318E-52  mag=     6.0000
```

Transport needs the bands' slopes within a few kT of each edge, which a uniform mesh smooths over where a valley is narrow. So the levels were found on an 8×8×2 mesh. No band bends sharply enough near an edge to need a finer spacing there. The mesh has 50 distinct k-points. 43 valence and 12 conduction levels come within 1.2 eV of the edges, and BoltzTraP2 fitted each by a Fourier series that reaches 82 Å in real space. The density, the levels and the fit took 16971 s on 60 CPUs (AMD EPYC).

These are the levels in eV that VASP returned at those k-points, beginning with the nearest to either edge. V1 is the highest valence level and C1 the lowest conduction level.

| k | V3 | V2 | V1 | C1 | C2 | C3 |
| --- | --- | --- | --- | --- | --- | --- |
| (0, 0.5, 0.5) | 5.1784 | 5.4035 | 5.5860 | 8.1019 | 8.1025 | 8.1220 |
| (0.5, 0.5, 0) | 5.1759 | 5.4516 | 5.4534 | 8.0590 | 8.0599 | 8.0804 |
| (0.5, 0.5, 0.5) | 5.1744 | 5.4516 | 5.4534 | 8.0590 | 8.0592 | 8.0805 |
| (0.5, 0.375, 0) | 5.1802 | 5.4503 | 5.4522 | 8.0593 | 8.0604 | 8.0814 |
| (0.5, 0.375, 0.5) | 5.1794 | 5.4499 | 5.4518 | 8.0595 | 8.0596 | 8.0811 |
| (0, 0.5, 0) | 5.1811 | 5.4029 | 5.5852 | 8.1030 | 8.1033 | 8.1199 |
| (0.5, 0.25, 0) | 5.1914 | 5.4438 | 5.4463 | 8.0607 | 8.0622 | 8.0822 |
| (0.5, 0.25, 0.5) | 5.1910 | 5.4432 | 5.4458 | 8.0607 | 8.0613 | 8.0826 |
| (0.5, 0.125, 0.5) | 5.1748 | 5.4399 | 5.4423 | 8.0623 | 8.0635 | 8.0843 |
| (0.5, 0, 0.5) | 5.1463 | 5.4422 | 5.4438 | 8.0630 | 8.0645 | 8.0851 |
| (0.5, 0.125, 0) | 5.1752 | 5.4402 | 5.4426 | 8.0634 | 8.0651 | 8.0822 |
| (0.375, 0.5, 0) | 5.1698 | 5.4301 | 5.4901 | 8.0636 | 8.0642 | 8.0856 |
| (0.375, 0.375, 0) | 5.1752 | 5.4221 | 5.4872 | 8.0637 | 8.0645 | 8.0862 |
| (0.375, 0.5, 0.5) | 5.1690 | 5.4299 | 5.4903 | 8.0638 | 8.0641 | 8.0854 |
| (0.375, 0.375, 0.5) | 5.1744 | 5.4218 | 5.4874 | 8.0641 | 8.0642 | 8.0858 |
| (0.375, 0.25, 0) | 5.2062 | 5.3924 | 5.4821 | 8.0644 | 8.0656 | 8.0864 |
| (0.375, 0.25, 0.5) | 5.2053 | 5.3926 | 5.4819 | 8.0645 | 8.0650 | 8.0867 |
| (0.5, 0, 0) | 5.1463 | 5.4425 | 5.4441 | 8.0649 | 8.0667 | 8.0819 |
| (0.375, 0.125, 0.5) | 5.2156 | 5.3607 | 5.4796 | 8.0650 | 8.0659 | 8.0878 |
| (0.375, 0, 0.5) | 5.1731 | 5.3598 | 5.4802 | 8.0653 | 8.0663 | 8.0884 |
| (0.375, 0.125, 0) | 5.2147 | 5.3605 | 5.4800 | 8.0659 | 8.0673 | 8.0861 |
| (0.375, 0, 0) | 5.1719 | 5.3599 | 5.4803 | 8.0668 | 8.0681 | 8.0859 |
| (0.125, 0.5, 0.5) | 5.1702 | 5.4039 | 5.5774 | 8.0942 | 8.0945 | 8.1148 |
| (0.125, 0.5, 0) | 5.1721 | 5.4037 | 5.5770 | 8.0948 | 8.0949 | 8.1135 |
| (0.25, 0, 0) | 5.1956 | 5.2669 | 5.4708 | 8.0738 | 8.0740 | 8.0967 |
| (0.25, 0, 0.5) | 5.1933 | 5.2671 | 5.4712 | 8.0738 | 8.0745 | 8.0966 |
| (0.25, 0.125, 0) | 5.1911 | 5.3153 | 5.4722 | 8.0743 | 8.0747 | 8.0969 |
| (0.25, 0.125, 0.5) | 5.1907 | 5.3162 | 5.4723 | 8.0744 | 8.0750 | 8.0968 |
| (0, 0.375, 0.5) | 5.1847 | 5.3769 | 5.5695 | 8.1006 | 8.1012 | 8.1205 |
| (0.25, 0.25, 0) | 5.2078 | 5.3613 | 5.4978 | 8.0756 | 8.0762 | 8.0976 |
| (0.25, 0.25, 0.5) | 5.2083 | 5.3612 | 5.4984 | 8.0757 | 8.0761 | 8.0976 |
| (0, 0.375, 0) | 5.1884 | 5.3764 | 5.5683 | 8.1015 | 8.1016 | 8.1189 |
| (0.25, 0.375, 0) | 5.1744 | 5.3963 | 5.5307 | 8.0768 | 8.0772 | 8.0988 |
| (0.25, 0.375, 0.5) | 5.1754 | 5.3961 | 5.5310 | 8.0772 | 8.0772 | 8.0986 |
| (0.25, 0.5, 0) | 5.1384 | 5.4115 | 5.5431 | 8.0774 | 8.0776 | 8.0991 |
| (0.25, 0.5, 0.5) | 5.1378 | 5.4116 | 5.5430 | 8.0776 | 8.0778 | 8.0990 |
| (0.125, 0, 0) | 5.2555 | 5.2897 | 5.4263 | 8.0810 | 8.0845 | 8.1104 |
| (0, 0, 0) | 5.2614 | 5.3426 | 5.3778 | 8.0824 | 8.0897 | 8.1177 |
| (0.125, 0.375, 0.5) | 5.1874 | 5.3793 | 5.5616 | 8.0930 | 8.0935 | 8.1136 |
| (0.125, 0.125, 0) | 5.2225 | 5.3162 | 5.4483 | 8.0840 | 8.0862 | 8.1104 |
| (0.125, 0.375, 0) | 5.1889 | 5.3792 | 5.5609 | 8.0935 | 8.0937 | 8.1126 |
| (0.125, 0, 0.5) | 5.2556 | 5.2865 | 5.4267 | 8.0871 | 8.0876 | 8.0996 |
| (0, 0.125, 0) | 5.2364 | 5.3073 | 5.4390 | 8.0874 | 8.0921 | 8.1173 |
| (0.125, 0.125, 0.5) | 5.2218 | 5.3147 | 5.4491 | 8.0880 | 8.0886 | 8.1030 |
| (0.125, 0.25, 0) | 5.2367 | 5.3183 | 5.5129 | 8.0897 | 8.0901 | 8.1110 |
| (0.125, 0.25, 0.5) | 5.2355 | 5.3177 | 5.5140 | 8.0904 | 8.0910 | 8.1095 |
| (0, 0, 0.5) | 5.2620 | 5.3405 | 5.3795 | 8.0945 | 8.0946 | 8.0977 |
| (0, 0.125, 0.5) | 5.2373 | 5.3041 | 5.4405 | 8.0953 | 8.0956 | 8.1038 |
| (0, 0.25, 0) | 5.2329 | 5.3035 | 5.5176 | 8.0961 | 8.0973 | 8.1175 |
| (0, 0.25, 0.5) | 5.2283 | 5.3042 | 5.5192 | 8.0977 | 8.0982 | 8.1141 |

BoltzTraP2 returned 5.5860 eV for the valence band's top and 8.0590 eV for the conduction band's bottom. Their difference is a gap of 2.473 eV, against 0.165 eV in the earlier run on this cell, which had rVV10 and other settings, and no Hubbard term. The gap is left as it is, with no hybrid's correction.

A series can swing between its points, so 40 further k-points beside the edges were calculated and kept out of the fit:

| k | V1 calculated | V1 fitted | C1 calculated | C1 fitted |
| --- | --- | --- | --- | --- |
| (−0.009, 0.37, −0.486) | 5.5680 | 5.5680 | 8.1004 | 8.1005 |
| (−0.007, 0.389, 0.421) | 5.5730 | 5.5729 | 8.1009 | 8.1009 |
| (0.024, 0.34, 0.452) | 5.5584 | 5.5586 | 8.0996 | 8.0996 |
| (0.044, 0.403, 0.295) | 5.5749 | 5.5751 | 8.1006 | 8.1005 |
| (−0.009, 0.495, 0.014) | 5.5851 | 5.5851 | 8.1030 | 8.1030 |
| (−0.007, −0.486, −0.079) | 5.5850 | 5.5850 | 8.1030 | 8.1029 |
| (0.024, 0.465, −0.048) | 5.5836 | 5.5837 | 8.1026 | 8.1025 |
| (0.044, −0.472, −0.205) | 5.5839 | 5.5839 | 8.1014 | 8.1016 |
| (−0.009, 0.495, −0.486) | 5.5859 | 5.5859 | 8.1019 | 8.1019 |
| (−0.007, −0.486, 0.421) | 5.5857 | 5.5857 | 8.1019 | 8.1020 |
| (0.024, 0.465, 0.452) | 5.5844 | 5.5844 | 8.1015 | 8.1015 |
| (0.044, −0.472, 0.295) | 5.5839 | 5.5841 | 8.1014 | 8.1012 |
| (0.116, 0.495, 0.014) | 5.5782 | 5.5783 | 8.0958 | 8.0958 |
| (0.119, −0.486, −0.079) | 5.5779 | 5.5778 | 8.0955 | 8.0955 |
| (0.149, 0.465, −0.048) | 5.5717 | 5.5713 | 8.0916 | 8.0917 |
| (0.169, −0.472, −0.205) | 5.5680 | 5.5672 | 8.0886 | 8.0889 |
| (0.116, 0.495, −0.486) | 5.5787 | 5.5788 | 8.0951 | 8.0952 |
| (0.119, −0.486, 0.421) | 5.5781 | 5.5782 | 8.0951 | 8.0949 |
| (0.149, 0.465, 0.452) | 5.5719 | 5.5716 | 8.0914 | 8.0913 |
| (0.169, −0.472, 0.295) | 5.5676 | 5.5673 | 8.0891 | 8.0888 |
| (0.491, 0.245, 0.014) | 5.4487 | 5.4463 | 8.0608 | 8.0608 |
| (0.494, 0.264, −0.079) | 5.4487 | 5.4472 | 8.0605 | 8.0605 |
| (−0.476, 0.215, −0.048) | 5.4538 | 5.4470 | 8.0615 | 8.0615 |
| (−0.456, 0.278, −0.205) | 5.4623 | 5.4543 | 8.0610 | 8.0609 |
| (0.491, 0.37, 0.014) | 5.4537 | 5.4523 | 8.0593 | 8.0594 |
| (0.494, 0.389, −0.079) | 5.4535 | 5.4527 | 8.0592 | 8.0592 |
| (−0.476, 0.34, −0.048) | 5.4572 | 5.4527 | 8.0597 | 8.0597 |
| (−0.456, 0.403, −0.205) | 5.4631 | 5.4584 | 8.0598 | 8.0598 |
| (0.491, 0.37, −0.486) | 5.4533 | 5.4519 | 8.0596 | 8.0596 |
| (0.494, 0.389, 0.421) | 5.4532 | 5.4524 | 8.0594 | 8.0595 |
| (−0.476, 0.34, 0.452) | 5.4569 | 5.4523 | 8.0600 | 8.0599 |
| (−0.456, 0.403, 0.295) | 5.4633 | 5.4583 | 8.0598 | 8.0598 |
| (0.491, 0.495, 0.014) | 5.4546 | 5.4536 | 8.0590 | 8.0590 |
| (0.494, −0.486, −0.079) | 5.4541 | 5.4535 | 8.0590 | 8.0590 |
| (−0.476, 0.465, −0.048) | 5.4579 | 5.4551 | 8.0592 | 8.0592 |
| (−0.456, −0.472, −0.205) | 5.4630 | 5.4591 | 8.0596 | 8.0596 |
| (0.491, 0.495, −0.486) | 5.4547 | 5.4536 | 8.0590 | 8.0590 |
| (0.494, −0.486, 0.421) | 5.4542 | 5.4535 | 8.0590 | 8.0590 |
| (−0.476, 0.465, 0.452) | 5.4580 | 5.4550 | 8.0592 | 8.0592 |
| (−0.456, −0.472, 0.295) | 5.4631 | 5.4591 | 8.0596 | 8.0596 |

Over all the bands, weighted by how near each level is to its edge, the root mean square miss is 0.9 meV. The series doesn't overshoot the calculated edges.

### Valleys and band edges

A valley is a minimum of a band's distance from the gap. Minima with a barrier of under 15 meV between them count as one valley, which is placed at a point of symmetry if it holds one, and its depth is that of its lowest point. These lie within 0.3 eV of their edge. Copies are those that symmetry makes, less any that are joined in that way, and more copies or bands hold more carriers at the same energy. Each band here holds one electron to a cell, since the two spins are counted apart.

| Carriers | k | Depth (eV) | Copies | Bands |
| --- | --- | --- | --- | --- |
| holes | (0, 0.5, 0.5) | 0.000 | 1 | 1 |
| holes | (0.5, 0.5, 0.5) | 0.134 | 1 | 1 |
| holes | (0, 0, 0) | 0.243 | 1 | 1 |
| electrons | (0.5, 0.5, 0.5) | 0.000 | 1 | 2 |
| electrons | (0.5, 0.5, 0) | 0.021 | 1 | 2 |
| electrons | (0.5, 0.5, 0) | 0.051 | 1 | 1 |
| electrons | (0.5, 0.5, 0.5) | 0.051 | 1 | 1 |

The highest valence band is 0.21 eV wide among the calculated points, and the lowest conduction band 0.04 eV.

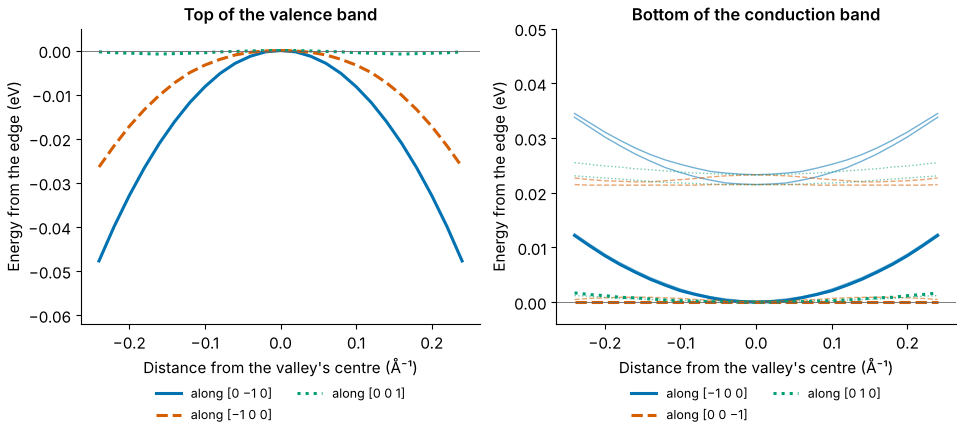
The interpolated bands of Eu3Nb4CrO16 (S1) near each edge, in r²SCAN+U, along the three principal axes of that side's conductivity. Thick lines are the band at the edge, and thin ones any of the next three that come into view. The two panels have their own scales.

The band at the holes' edge, in eV from that edge, through k = (0, 0.5, 0.5):

| Distance (Å⁻¹) | Along [0 −1 0] | Along [−1 0 0] | Along [0 0 1] |
| --- | --- | --- | --- |
| −0.24 | −0.0477 | −0.0264 | −0.0003 |
| −0.22 | −0.0399 | −0.0216 | −0.0005 |
| −0.20 | −0.0329 | −0.0172 | −0.0006 |
| −0.18 | −0.0266 | −0.0134 | −0.0007 |
| −0.16 | −0.0210 | −0.0101 | −0.0008 |
| −0.14 | −0.0161 | −0.0073 | −0.0007 |
| −0.12 | −0.0118 | −0.0050 | −0.0006 |
| −0.10 | −0.0082 | −0.0033 | −0.0005 |
| −0.08 | −0.0052 | −0.0020 | −0.0003 |
| −0.06 | −0.0029 | −0.0010 | −0.0002 |
| −0.04 | −0.0013 | −0.0004 | −0.0001 |
| −0.02 | −0.0003 | −0.0001 | 0.0000 |
| 0.00 | 0.0000 | 0.0000 | 0.0000 |
| 0.02 | −0.0003 | −0.0001 | 0.0000 |
| 0.04 | −0.0013 | −0.0004 | −0.0001 |
| 0.06 | −0.0029 | −0.0010 | −0.0002 |
| 0.08 | −0.0052 | −0.0020 | −0.0003 |
| 0.10 | −0.0082 | −0.0033 | −0.0005 |
| 0.12 | −0.0118 | −0.0050 | −0.0006 |
| 0.14 | −0.0161 | −0.0073 | −0.0007 |
| 0.16 | −0.0210 | −0.0101 | −0.0008 |
| 0.18 | −0.0266 | −0.0134 | −0.0007 |
| 0.20 | −0.0329 | −0.0172 | −0.0006 |
| 0.22 | −0.0399 | −0.0216 | −0.0005 |
| 0.24 | −0.0477 | −0.0264 | −0.0003 |

Its rise is its mean move away from the gap at ±0.04 Å⁻¹, and a parabola has m/mₑ = 3.81 eV Å² × k² over that rise. These masses are the fitted series' at this one point, and the next section's average over all the warm carriers. A rise that is smaller than the fit's miss of 0.9 meV gives only a rough one.

| Along | Rise (meV) | Mass (mₑ) |
| --- | --- | --- |
| [0 −1 0] | 1.30 | 4.7 |
| [−1 0 0] | 0.40 | 15 |
| [0 0 1] | 0.10 | flat |

The band at the electrons' edge, in eV from that edge, through k = (0.5, 0.5, 0.5):

| Distance (Å⁻¹) | Along [−1 0 0] | Along [0 0 −1] | Along [0 1 0] |
| --- | --- | --- | --- |
| −0.24 | 0.0122 | 0.0000 | 0.0017 |
| −0.22 | 0.0103 | 0.0000 | 0.0014 |
| −0.20 | 0.0085 | 0.0000 | 0.0012 |
| −0.18 | 0.0069 | 0.0000 | 0.0009 |
| −0.16 | 0.0055 | 0.0000 | 0.0008 |
| −0.14 | 0.0042 | 0.0000 | 0.0006 |
| −0.12 | 0.0031 | 0.0000 | 0.0004 |
| −0.10 | 0.0021 | 0.0000 | 0.0003 |
| −0.08 | 0.0014 | 0.0000 | 0.0002 |
| −0.06 | 0.0008 | 0.0000 | 0.0001 |
| −0.04 | 0.0003 | 0.0000 | 0.0001 |
| −0.02 | 0.0001 | 0.0000 | 0.0000 |
| 0.00 | 0.0000 | 0.0000 | 0.0000 |
| 0.02 | 0.0001 | 0.0000 | 0.0000 |
| 0.04 | 0.0003 | 0.0000 | 0.0001 |
| 0.06 | 0.0008 | 0.0000 | 0.0001 |
| 0.08 | 0.0014 | 0.0000 | 0.0002 |
| 0.10 | 0.0021 | 0.0000 | 0.0003 |
| 0.12 | 0.0031 | 0.0000 | 0.0004 |
| 0.14 | 0.0042 | 0.0000 | 0.0006 |
| 0.16 | 0.0055 | 0.0000 | 0.0008 |
| 0.18 | 0.0069 | 0.0000 | 0.0009 |
| 0.20 | 0.0085 | 0.0000 | 0.0012 |
| 0.22 | 0.0103 | 0.0000 | 0.0014 |
| 0.24 | 0.0122 | 0.0000 | 0.0017 |

Its rises and masses are found in the same way. A rise that is smaller than the fit's miss gives only a rough mass.

| Along | Rise (meV) | Mass (mₑ) |
| --- | --- | --- |
| [−1 0 0] | 0.30 | 20 |
| [0 0 −1] | 0.00 | flat |
| [0 1 0] | 0.10 | flat |

### Effective masses

The mass that counts for conduction averages over every valley and band that the carriers occupy. With one time τ between collisions, σ = ne²τ/m, so the calculated σ/τ and n give the tensor 1/m without any knowledge of τ.

For holes at 300 K, BoltzTraP2 returned these densities and conductivities, with σ/τ in 10¹⁶ S/(m s):

| Fermi level into the band (eV) | Holes per cm³ | xx | xy | xz | yy | yz | zz |
| --- | --- | --- | --- | --- | --- | --- | --- |
| −0.250 | 1.17×10¹⁶ | 0.0000 | 0.0000 | −0.0003 | 0.0060 | 0.0000 | 0.0037 |
| −0.230 | 2.54×10¹⁶ | 0.0001 | 0.0000 | −0.0007 | 0.0130 | 0.0000 | 0.0080 |
| −0.210 | 5.51×10¹⁶ | 0.0001 | 0.0000 | −0.0014 | 0.0281 | 0.0000 | 0.0174 |
| −0.190 | 1.19×10¹⁷ | 0.0003 | 0.0000 | −0.0031 | 0.0609 | 0.0000 | 0.0378 |
| −0.170 | 2.59×10¹⁷ | 0.0007 | 0.0000 | −0.0067 | 0.1320 | 0.0000 | 0.0818 |
| −0.150 | 5.61×10¹⁷ | 0.0014 | 0.0000 | −0.0145 | 0.2858 | 0.0000 | 0.1773 |
| −0.130 | 1.21×10¹⁸ | 0.0031 | 0.0000 | −0.0314 | 0.6183 | 0.0000 | 0.3836 |
| −0.110 | 2.62×10¹⁸ | 0.0066 | 0.0000 | −0.0679 | 1.3345 | 0.0000 | 0.8282 |
| −0.090 | 5.64×10¹⁸ | 0.0142 | 0.0000 | −0.1459 | 2.8668 | 0.0000 | 1.7807 |
| −0.070 | 1.20×10¹⁹ | 0.0301 | 0.0000 | −0.3108 | 6.0964 | 0.0000 | 3.7935 |
| −0.050 | 2.52×10¹⁹ | 0.0627 | 0.0000 | −0.6499 | 12.6996 | 0.0000 | 7.9320 |
| −0.030 | 5.10×10¹⁹ | 0.1254 | 0.0000 | −1.3114 | 25.4333 | 0.0000 | 16.0050 |
| −0.010 | 9.77×10¹⁹ | 0.2350 | 0.0000 | −2.4908 | 47.6183 | 0.0000 | 30.3981 |

Between those rows, the 1.0×10¹⁷ holes per cm³ of a net doping of 10¹⁷ have this σ/τ, in the same unit:

```
    0.000252     0.000000    -0.002591
    0.000000     0.050987     0.000000
   -0.002591     0.000000     0.031621
```

Dividing by ne²/mₑ = 0.2818, also in that unit, gives 1/m in 1/mₑ:

```
    0.00090     0.00000    -0.00919
    0.00000     0.18094     0.00000
   -0.00919     0.00000     0.11221
```

Its principal masses are 5.5 along [0 −1 0], 8.9 along [−1 0 0] and over 30 along [0 0 −1]. The conductivity mass of grains side by side is their harmonic mean, 10.2 mₑ. The Fermi level lies 0.195 eV from the edge, inside the gap, where one parabolic band of free electrons would hold 1.35×10¹⁶ per cm³. The density-of-states mass is therefore (1.00×10¹⁷/1.35×10¹⁶)^(2/3) = 3.80 mₑ.

With four different tenths of the k-points left out of the fit, though never the two at the edges, the conductivity mass is 10.19, 10.21, 10.22 and 10.30. Its largest change, 0.095 mₑ, is taken as the error from the sampling.

For electrons at 300 K, BoltzTraP2 returned these densities and conductivities, with σ/τ in 10¹⁶ S/(m s):

| Fermi level into the band (eV) | Electrons per cm³ | xx | xy | xz | yy | yz | zz |
| --- | --- | --- | --- | --- | --- | --- | --- |
| −0.323 | 1.10×10¹⁶ | 0.0000 | 0.0000 | 0.0000 | 0.0000 | 0.0000 | 0.0006 |
| −0.303 | 2.39×10¹⁶ | 0.0001 | 0.0000 | −0.0001 | 0.0001 | 0.0000 | 0.0013 |
| −0.283 | 5.18×10¹⁶ | 0.0002 | 0.0000 | −0.0002 | 0.0001 | 0.0000 | 0.0027 |
| −0.263 | 1.12×10¹⁷ | 0.0004 | 0.0000 | −0.0005 | 0.0003 | 0.0000 | 0.0059 |
| −0.243 | 2.43×10¹⁷ | 0.0009 | 0.0000 | −0.0010 | 0.0005 | 0.0000 | 0.0128 |
| −0.223 | 5.27×10¹⁷ | 0.0020 | 0.0000 | −0.0022 | 0.0012 | 0.0000 | 0.0278 |
| −0.203 | 1.14×10¹⁸ | 0.0043 | 0.0000 | −0.0047 | 0.0026 | 0.0000 | 0.0603 |
| −0.183 | 2.48×10¹⁸ | 0.0094 | 0.0000 | −0.0102 | 0.0056 | 0.0000 | 0.1308 |
| −0.163 | 5.36×10¹⁸ | 0.0204 | 0.0000 | −0.0221 | 0.0121 | 0.0000 | 0.2832 |
| −0.143 | 1.16×10¹⁹ | 0.0441 | 0.0000 | −0.0478 | 0.0261 | 0.0000 | 0.6128 |
| −0.123 | 2.51×10¹⁹ | 0.0954 | 0.0000 | −0.1032 | 0.0564 | 0.0000 | 1.3231 |
| −0.103 | 5.42×10¹⁹ | 0.2054 | 0.0000 | −0.2219 | 0.1215 | 0.0000 | 2.8439 |

Between those rows, the 1.0×10¹⁷ electrons per cm³ of a net doping of 10¹⁷ have this σ/τ, in the same unit:

```
    0.000380     0.000000    -0.000412
    0.000000     0.000225     0.000000
   -0.000412     0.000000     0.005282
```

Dividing by ne²/mₑ = 0.2818, also in that unit, gives 1/m in 1/mₑ:

```
    0.00135     0.00000    -0.00146
    0.00000     0.00080     0.00000
   -0.00146     0.00000     0.01875
```

Its principal masses are over 30 along [−1 0 0], over 30 along [0 0 −1] and over 30 along [0 −1 0]. The conductivity mass of grains side by side is their harmonic mean, 144 mₑ, which says only that the band is flat and its carriers are localised. The Fermi level lies 0.266 eV from the edge, inside the gap, where one parabolic band of free electrons would hold 8.53×10¹⁴ per cm³. The density-of-states mass is therefore (1.00×10¹⁷/8.53×10¹⁴)^(2/3) = 24.0 mₑ.

With four different tenths of the k-points left out of the fit, though never the two at the edges, the conductivity mass is 144.6, 144.0, 143.9 and 143.7. Its largest change, 1.1 mₑ, is taken as the error from the sampling. BoltzTraP2's four fits and sums, for both carriers, took 19 s on 4 CPUs (AMD EPYC).

Hotter carriers reach further from the edge, where a band is no longer a parabola and other valleys begin:

| Carriers | T (K) | Lightest | Middle | Heaviest | Conductivity mass | Density-of-states mass |
| --- | --- | --- | --- | --- | --- | --- |
| holes | 300 | 5.53 | 8.85 | over 30 | 10.2 | 3.80 |
| holes | 600 | 8.83 | 10.9 | over 30 | 14.6 | 3.42 |
| holes | 900 | 12.6 | 13.4 | over 30 | 19.5 | 3.23 |
| electrons | 300 | over 30 | over 30 | over 30 | over 30 | 24.0 |
| electrons | 600 | over 30 | over 30 | over 30 | over 30 | 17.1 |
| electrons | 900 | over 30 | over 30 | over 30 | over 30 | 13.2 |

### Polarons

A carrier in a polar crystal polarises the ions round it, and drags that cloud along. The coupling comes from the gap between the electronic permittivity ε∞ and the static one ε₀, which were calculated with the infrared response:

```
    4.812     0.000     0.132
    0.000     4.519     0.000
    0.132     0.000     4.689
```

```
   18.858     0.000     2.350
    0.000    14.450     0.000
    2.350     0.000    17.202
```

For long waves along x, y and z the longitudinal modes are the zeros of ε(ω), and each contributes a part of 1/ε∞ − 1/ε₀, here divided by three for the mean over the directions. The strongest are:

| Wave along | Energy (meV) | Frequency (THz) | Part of 1/ε∞ − 1/ε₀ |
| --- | --- | --- | --- |
| z | 95.5 | 23.10 | 0.0373 |
| x | 104.5 | 25.26 | 0.0326 |
| y | 102.8 | 24.86 | 0.0217 |
| y | 87.4 | 21.14 | 0.0149 |
| x | 42.7 | 10.33 | 0.0063 |
| x | 29.6 | 7.17 | 0.0040 |
| z | 71.8 | 17.37 | 0.0036 |
| y | 62.4 | 15.08 | 0.0026 |
| y | 59.3 | 14.35 | 0.0024 |
| z | 45.2 | 10.94 | 0.0020 |
| y | 67.7 | 16.38 | 0.0020 |
| z | 58.9 | 14.25 | 0.0019 |
| x | 66.7 | 16.13 | 0.0019 |
| x | 98.6 | 23.84 | 0.0018 |
| z | 40.1 | 9.71 | 0.0014 |
| z | 54.9 | 13.28 | 0.0012 |
| y | 20.6 | 4.99 | 0.0012 |
| y | 57.2 | 13.84 | 0.0011 |
| y | 37.0 | 8.95 | 0.0009 |
| z | 68.9 | 16.65 | 0.0009 |
| x | 57.6 | 13.92 | 0.0008 |
| y | 35.1 | 8.48 | 0.0008 |
| x | 70.1 | 16.96 | 0.0007 |
| y | 32.2 | 7.78 | 0.0007 |
| z | 20.9 | 5.06 | 0.0006 |

All of them add up to 0.1540. They are replaced by the one phonon that a slow carrier would absorb as often, which is 69.8 meV at 300 K.

The electrons have a mass over 30, so they are localised already, and the models of a polaron and a hydrogen-like dopant don't apply to them.

For holes, with their conductivity mass at 300 K, Fröhlich's coupling is α = (1/ε∞ − 1/ε₀) √(m Ry/ħω) = 0.1540 × √(10.2 × 13.606/0.0698) = 6.87. Feynman's model ties the carrier by a spring to a second particle that stands for the cloud, and chooses its two frequencies v and w, in units of ω, to make the energy least. At 0 K they are 5.62 and 1.64, which binds the polaron by 553 meV. At 300 K the free energy is least for 7.94 and 1.69. The length √(ħ/mω) is 3.3 Å, so the radius is 3.3 × √(3v/(2(v² − w²))) = 1.5 Å. That is under 5 Å, no more than a few bonds, so the continuum fails: its binding isn't to be believed, and its mass and mobility aren't given. Such a carrier is likely to trap itself on one site and move by hopping.

| Carriers | T (K) | Phonon (meV) | α | v | w | Radius (Å) |
| --- | --- | --- | --- | --- | --- | --- |
| holes | 300 | 69.8 | 6.87 | 7.94 | 1.69 | 1.5 |
| holes | 600 | 74.8 | 6.63 | 9.55 | 2.94 | 1.3 |
| holes | 900 | 75.7 | 6.59 | 11.72 | 4.60 | 1.2 |

The model takes one round, parabolic band, with its mass at 300 K in every row, and one phonon, and leaves out the short-range pull of the lattice, which can trap a carrier even where the radius is large.

### The undoped crystal, and its dopants

A band holds carriers as N = 2(m kT/2πħ²)^(3/2) levels at its edge would, with m the density-of-states mass above. Heat then excites nᵢ = √(N_c N_v) exp(−E_g/2kT) of each kind. The gap is 2.473 eV, as these bands have it, and is kept at its value for atoms at rest.

| T (K) | N_c (per cm³) | N_v (per cm³) | E_g/2kT | nᵢ (per cm³) | Fermi level above the valence top (eV) |
| --- | --- | --- | --- | --- | --- |
| 300 | 2.94×10²¹ | 1.86×10²⁰ | 47.83 | 1.25 | 1.201 |
| 600 | 5.01×10²¹ | 4.48×10²⁰ | 23.92 | 6.16×10¹⁰ | 1.174 |
| 900 | 6.24×10²¹ | 7.57×10²⁰ | 15.94 | 2.59×10¹⁴ | 1.155 |

A singly charged acceptor that kept the band's shape would hold one of its holes as a hydrogen atom does. With the mean static permittivity of 16.84, it is bound by 13.606 eV × 10.2/16.84² = 490 meV, at a radius of 0.529 Å × 16.84/10.2 = 0.87 Å. That is under 5 Å, too small for this picture, so the real level depends on the dopant and is likely to be deep.

### Limits

A mass's error bar is its largest change when a tenth of the k-points is left out of the fit. That covers the sampling alone, and not the functional or the model. Spin–orbit coupling is left out of S1, though heavy elements make up much of a band edge in the earlier run without U, so that side's mass is uncertain. Spin–orbit coupling is left out, though it's strong in the open f shell of Eu. So the moments are of spin alone, and wherever f states carry the current these values may be off by far more than their error bars. Any open shell's filling is the one in which the run settled, and wasn't compared with others. No Boltzmann mobility is given. Moments that heat has disordered would scatter the carriers and change their bands, which this calculation leaves out. Whether the crystal can be doped is a question for its defects.
